# The electronic structure of Hf8GaMo4, state by state (part 1 of 2)

Hf8GaMo4 is treated as an alloy, with no charges. A search with a learned interatomic potential found its low states, of which a few were chosen to stand for the rest. The states were relaxed in DFT (VASP 6.6.1, r²SCAN+rVV10, PAW, a cutoff of 600 eV, no spin-orbit coupling and no U), keeping their symmetry. They were picked by the potential's energies, as the lowest states of the close polymorphs and of some unlike ones, with samples of the orderings, so some low states are left out. The relaxations used a coarser k-mesh than the final energies and bands. A structure is given by its space group, its conventional cell in Å and degrees, and one atom of each site, with its Wyckoff position and fractional coordinates. Wave vectors and meshes refer to the primitive cell that was calculated, which isn't always the one printed. An atom's neighbours are those within 1.2 times the distance of its nearest, with each distance scaled by the two atoms' covalent radii, and any within the sum of those radii.

F1-1, one ordering of polymorph F1, has 26 atoms in the cell that was calculated.
Its relaxation, from the learned potential's structure, with the volume in Å³/atom, the pressure in GPa, the largest force in eV/Å and the energy in meV/atom above the last step's:
19.827 -1.79 0.187 +2.11
19.582 +0.10 0.027 +0.02
19.594 +0.05 0.008 0.00
Relaxed:
Cmcm; a 8.397, b 14.688, c 8.261, α 90.0, β 90.0, γ 90.0
Hf 8g 0.326 0.777 0.750
Hf 16h 0.187 0.602 0.937
Hf 8f 0.500 0.701 0.435
Ga 4c 0.000 0.539 0.250
Mo 8g 0.327 0.553 0.250
Mo 4c 0.000 0.888 0.250
Mo 4a 0.000 0.000 0.500
Hf has 11 to 13 neighbours at 2.80–3.30 Å (uncounted ones from 3.06); Ga has 12 neighbours at 2.75–3.16 Å; Mo has 12 neighbours at 2.64–3.06 Å.

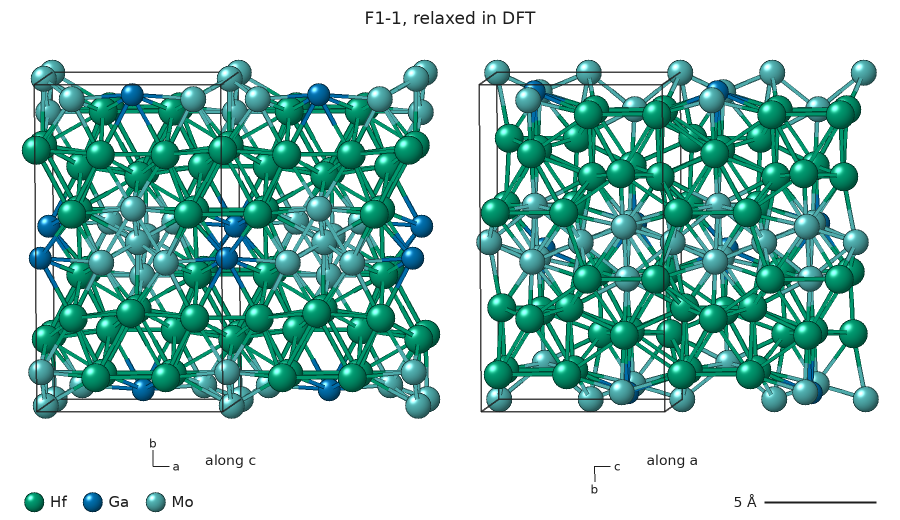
F1-1, relaxed in DFT, seen along c (left) and along a (right), with its conventional cell outlined.

Volume 19.59 Å³/atom. Energy +2.4 meV/atom above DFT's lowest, where the learned potential had 0.0 above its own lowest of these.
On the final k-mesh, 4×5×5, the largest force is 0.072 eV/Å.
It is a metal, with 0.719 states per eV and atom at the Fermi level, whose weight in the atoms' spheres is 52% Hf d, 30% Mo d, 8% Hf s, 4% Hf p and 3% Mo p.
The relaxation and the bands in r²SCAN+rVV10 took 5109 s on 16 CPU cores (AMD EPYC).
The bands nearest the Fermi level, in eV from it:
Γ: -1.05 -1.03 -0.87 -0.40 -0.38 -0.32 -0.13 -0.13 0.28 0.32 0.41 0.48 0.53 0.78 0.84 0.90
Y: -0.64 -0.62 -0.57 -0.51 -0.51 -0.43 -0.34 -0.22 -0.10 0.13 0.14 0.15 0.27 0.30 0.42 0.45
C_0: -0.71 -0.57 -0.55 -0.51 -0.48 -0.41 -0.25 -0.06 -0.05 -0.01 0.07 0.15 0.40 0.44 0.51 0.58
SIGMA_0: -0.71 -0.57 -0.55 -0.51 -0.48 -0.41 -0.25 -0.06 -0.05 -0.01 0.07 0.15 0.40 0.44 0.51 0.58
Z: -0.85 -0.85 -0.52 -0.52 -0.29 -0.29 -0.25 -0.25 0.03 0.03 0.13 0.13 0.58 0.58 0.76 0.76
A_0: -0.70 -0.70 -0.50 -0.50 -0.30 -0.30 -0.23 -0.23 -0.09 -0.09 0.05 0.05 0.43 0.43 0.60 0.60
E_0: -0.70 -0.70 -0.50 -0.50 -0.30 -0.30 -0.23 -0.23 -0.09 -0.09 0.05 0.05 0.43 0.43 0.60 0.60
T: -0.85 -0.85 -0.60 -0.60 -0.35 -0.35 -0.21 -0.21 -0.03 -0.03 0.11 0.11 0.26 0.26 0.58 0.58
S: -0.70 -0.60 -0.53 -0.49 -0.46 -0.43 -0.24 -0.16 -0.15 -0.06 0.25 0.29 0.32 0.39 0.48 0.70
R: -0.66 -0.66 -0.51 -0.51 -0.32 -0.32 -0.23 -0.23 -0.06 -0.06 0.12 0.12 0.47 0.47 0.54 0.54
0.5 of the way from Γ to Y: -0.92 -0.85 -0.66 -0.49 -0.47 -0.44 -0.23 -0.09 0.21 0.31 0.35 0.36 0.47 0.54 0.58 0.69
0.5 of the way from Y to C_0: -0.77 -0.68 -0.54 -0.45 -0.38 -0.32 -0.26 -0.24 -0.12 -0.02 0.03 0.28 0.28 0.28 0.43 0.58
0.5 of the way from SIGMA_0 to Γ: -0.85 -0.84 -0.80 -0.69 -0.52 -0.35 -0.27 0.15 0.17 0.26 0.29 0.36 0.52 0.56 0.69 0.75
0.5 of the way from Γ to Z: -0.92 -0.80 -0.72 -0.67 -0.43 -0.36 -0.14 -0.02 0.05 0.09 0.26 0.43 0.56 0.69 0.78 0.85
0.5 of the way from Z to A_0: -0.76 -0.76 -0.47 -0.47 -0.36 -0.36 -0.24 -0.24 -0.02 -0.02 0.24 0.24 0.55 0.55 0.70 0.70
0.5 of the way from E_0 to T: -0.88 -0.88 -0.55 -0.55 -0.34 -0.34 -0.21 -0.21 0.00 0.00 0.08 0.08 0.31 0.31 0.60 0.60
0.5 of the way from T to Y: -0.71 -0.67 -0.56 -0.54 -0.38 -0.36 -0.30 -0.18 -0.14 -0.04 0.09 0.12 0.24 0.28 0.34 0.59
0.5 of the way from Γ to S: -0.95 -0.83 -0.72 -0.62 -0.58 -0.37 -0.27 0.10 0.11 0.31 0.38 0.40 0.49 0.58 0.67 0.69
0.5 of the way from S to R: -0.63 -0.59 -0.55 -0.45 -0.44 -0.33 -0.25 -0.22 -0.07 -0.03 0.06 0.21 0.28 0.47 0.53 0.67
0.5 of the way from R to Z: -0.75 -0.75 -0.54 -0.54 -0.36 -0.36 -0.31 -0.31 0.05 0.05 0.17 0.17 0.52 0.52 0.76 0.76
0.5 of the way from Z to T: -0.82 -0.82 -0.74 -0.74 -0.37 -0.37 -0.26 -0.26 0.08 0.08 0.13 0.13 0.40 0.40 0.72 0.72
The density of states per eV and atom, smeared by 0.1 eV, against the energy in eV from the Fermi level. An orbital's share counts only what lies in the atoms' spheres. Energies with no states are left out. Columns: total, Ga s, Mo d, Hf s, Hf d.
-8.0: 0.11 0.03 0.00 0.06 0.00
-7.8: 0.13 0.04 0.00 0.05 0.00
-7.6: 0.10 0.03 0.00 0.04 0.00
-7.4: 0.08 0.03 0.00 0.03 0.00
-7.2: 0.11 0.04 0.00 0.02 0.00
-7.0: 0.14 0.05 0.00 0.02 0.01
-6.8: 0.04 0.01 0.00 0.00 0.00
-6.4: 0.03 0.00 0.00 0.02 0.00
-6.2: 0.12 0.01 0.00 0.11 0.00
-6.0: 0.11 0.01 0.00 0.09 0.00
-5.8: 0.10 0.01 0.00 0.09 0.00
-5.6: 0.18 0.01 0.00 0.16 0.00
-5.4: 0.08 0.00 0.00 0.07 0.00
-5.2: 0.15 0.00 0.00 0.12 0.00
-5.0: 0.19 0.00 0.01 0.16 0.01
-4.8: 0.31 0.00 0.02 0.24 0.01
-4.6: 0.43 0.01 0.07 0.25 0.03
-4.4: 0.55 0.01 0.11 0.26 0.04
-4.2: 0.62 0.00 0.13 0.28 0.05
-4.0: 0.71 0.00 0.17 0.29 0.07
-3.8: 0.94 0.00 0.24 0.29 0.09
-3.6: 0.92 0.00 0.24 0.31 0.10
-3.4: 0.82 0.00 0.20 0.28 0.10
-3.2: 0.65 0.00 0.15 0.21 0.09
-3.0: 0.49 0.00 0.11 0.13 0.07
-2.8: 0.45 0.00 0.10 0.12 0.07
-2.6: 0.42 0.00 0.11 0.08 0.06
-2.4: 0.89 0.00 0.27 0.07 0.13
-2.2: 1.23 0.00 0.41 0.07 0.18
-2.0: 1.21 0.00 0.34 0.08 0.22
-1.8: 1.24 0.00 0.29 0.08 0.28
-1.6: 1.30 0.00 0.30 0.08 0.31
-1.4: 1.40 0.00 0.29 0.07 0.36
-1.2: 1.30 0.00 0.27 0.07 0.34
-1.0: 1.08 0.00 0.22 0.06 0.29
-0.8: 0.98 0.00 0.17 0.06 0.27
-0.6: 0.99 0.00 0.16 0.06 0.27
-0.4: 0.96 0.00 0.16 0.05 0.26
-0.2: 0.71 0.00 0.11 0.03 0.20
0.0: 0.76 0.00 0.13 0.03 0.23
0.2: 0.65 0.00 0.12 0.03 0.20
0.4: 0.74 0.00 0.13 0.04 0.25
0.6: 0.79 0.00 0.15 0.04 0.27
0.8: 0.89 0.00 0.17 0.04 0.32
1.0: 0.91 0.00 0.18 0.05 0.35
1.2: 0.98 0.00 0.19 0.05 0.39
1.4: 0.99 0.00 0.19 0.05 0.40
1.6: 1.03 0.00 0.20 0.05 0.43
1.8: 1.12 0.00 0.23 0.04 0.46
2.0: 0.96 0.00 0.20 0.03 0.40

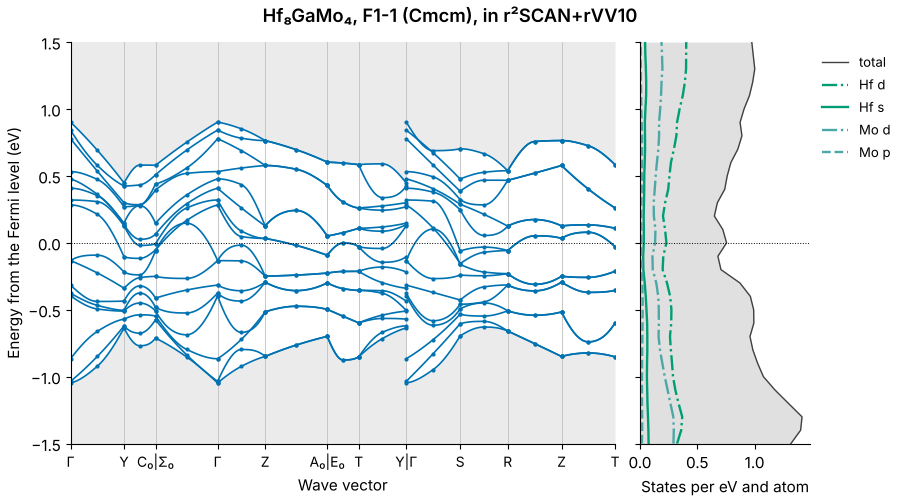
Bands and density of states of F1-1, in its cell of 26 atoms. It is a metal. Dots are calculated levels and lines join them in order of energy; only 16 bands round the Fermi level were kept, and any others lie in the grey areas.

F1-12, an ordering of polymorph F1, has 52 atoms in the cell that was calculated.
Its relaxation, from the learned potential's structure, with the volume in Å³/atom, the pressure in GPa, the largest force in eV/Å and the energy in meV/atom above the last step's:
19.809 -1.89 0.255 +2.15
19.550 +0.13 0.047 +0.05
19.564 +0.04 0.015 0.00
Relaxed:
C2; a 22.047, b 8.409, c 14.616, α 90.0, β 131.3, γ 90.0
Hf 4c 0.122 0.003 0.068
Hf 4c 0.378 0.329 0.105
Hf 4c 0.532 0.188 0.633
Hf 4c 0.471 0.812 0.368
Hf 4c 0.532 0.995 0.827
Hf 4c 0.283 0.806 0.180
Hf 4c 0.719 0.188 0.825
Hf 4c 0.780 0.499 0.988
Hf 4c 0.625 0.174 0.403
Hf 4c 0.371 0.826 0.593
Hf 4c 0.533 0.690 0.138
Hf 4c 0.466 0.303 0.864
Hf 4c 0.532 0.504 0.328
Hf 4c 0.781 0.810 0.681
Hf 4c 0.219 0.186 0.318
Hf 4c 0.284 0.499 0.485
Ga 4c 0.625 0.691 0.894
Ga 4c 0.623 0.999 0.585
Mo 4c 0.874 0.331 0.933
Mo 4c 0.126 0.667 0.068
Mo 4c 0.376 0.501 0.263
Mo 4c 0.749 0.497 0.752
Mo 2b 0.500 0.500 0.500
Mo 4c 0.376 0.327 0.429
Mo 4c 0.624 0.673 0.572
Mo 4c 0.874 0.498 0.762
Mo 2a 0.000 0.495 0.000
Hf has 11 to 13 neighbours at 2.76–3.32 Å (uncounted ones from 3.04); Ga has 12 neighbours at 2.75–3.20 Å; Mo has 11 or 12 neighbours at 2.61–3.08 Å (uncounted ones from 2.79).

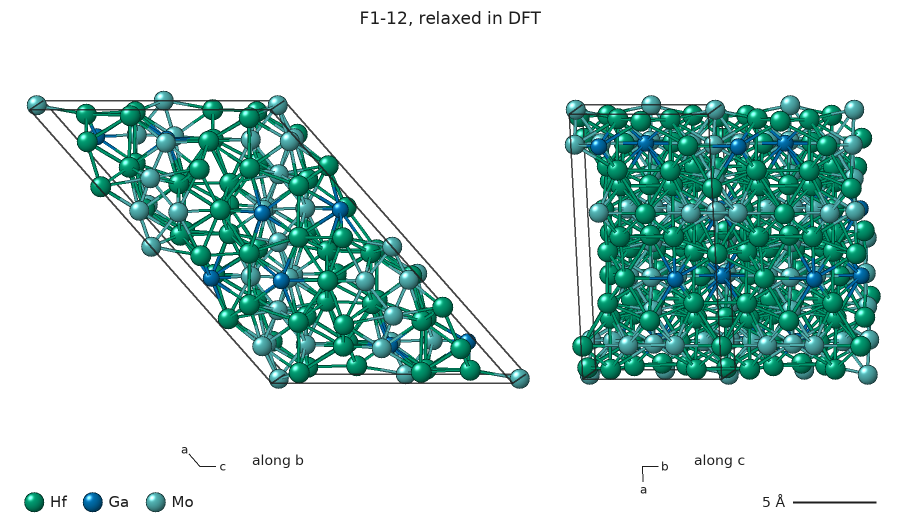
F1-12, relaxed in DFT, seen along b (left) and along c (right), with its conventional cell outlined.

Volume 19.56 Å³/atom. Energy +6.8 meV/atom above DFT's lowest, where the learned potential had +4.6 above its own lowest of these.
On the final k-mesh, 5×3×3, the largest force is 0.054 eV/Å.
It is a metal, with 0.720 states per eV and atom at the Fermi level, whose weight in the atoms' spheres is 50% Hf d, 31% Mo d, 8% Hf s, 4% Hf p and 4% Mo p.
The relaxation and the bands in r²SCAN+rVV10 took 20638 s on 16 CPU cores (AMD EPYC).
The density of states per eV and atom, smeared by 0.1 eV, against the energy in eV from the Fermi level. An orbital's share counts only what lies in the atoms' spheres. Energies with no states are left out. Columns: total, Ga s, Mo d, Hf s, Hf d.
-8.0: 0.08 0.02 0.00 0.04 0.00
-7.8: 0.09 0.02 0.00 0.04 0.00
-7.6: 0.11 0.03 0.00 0.04 0.00
-7.4: 0.21 0.07 0.00 0.06 0.00
-7.2: 0.19 0.07 0.00 0.05 0.01
-7.0: 0.03 0.01 0.00 0.01 0.00
-6.2: 0.10 0.01 0.00 0.08 0.00
-6.0: 0.10 0.01 0.00 0.08 0.00
-5.8: 0.11 0.01 0.00 0.09 0.00
-5.6: 0.14 0.00 0.00 0.12 0.00
-5.4: 0.17 0.01 0.00 0.15 0.01
-5.2: 0.21 0.01 0.01 0.17 0.01
-5.0: 0.18 0.00 0.01 0.14 0.01
-4.8: 0.27 0.00 0.02 0.20 0.01
-4.6: 0.39 0.01 0.05 0.24 0.02
-4.4: 0.56 0.00 0.12 0.26 0.04
-4.2: 0.65 0.00 0.15 0.29 0.05
-4.0: 0.69 0.00 0.16 0.28 0.07
-3.8: 0.98 0.00 0.25 0.32 0.10
-3.6: 0.96 0.00 0.24 0.32 0.10
-3.4: 0.75 0.00 0.18 0.25 0.09
-3.2: 0.59 0.00 0.14 0.18 0.08
-3.0: 0.53 0.00 0.12 0.14 0.08
-2.8: 0.45 0.00 0.11 0.12 0.07
-2.6: 0.43 0.00 0.11 0.09 0.07
-2.4: 0.86 0.00 0.27 0.08 0.12
-2.2: 1.29 0.00 0.42 0.08 0.20
-2.0: 1.27 0.00 0.36 0.08 0.24
-1.8: 1.23 0.00 0.30 0.08 0.27
-1.6: 1.30 0.00 0.30 0.08 0.31
-1.4: 1.32 0.00 0.28 0.07 0.34
-1.2: 1.27 0.00 0.26 0.07 0.34
-1.0: 1.16 0.00 0.22 0.06 0.32
-0.8: 1.02 0.00 0.17 0.06 0.28
-0.6: 0.90 0.00 0.15 0.06 0.25
-0.4: 0.89 0.00 0.15 0.05 0.24
-0.2: 0.79 0.00 0.14 0.04 0.22
0.0: 0.72 0.00 0.13 0.03 0.21
0.2: 0.66 0.00 0.12 0.03 0.20
0.4: 0.72 0.00 0.13 0.04 0.24
0.6: 0.82 0.00 0.15 0.04 0.28
0.8: 0.91 0.00 0.18 0.04 0.32
1.0: 0.95 0.00 0.19 0.05 0.35
1.2: 0.96 0.00 0.18 0.05 0.38
1.4: 1.03 0.00 0.19 0.05 0.43
1.6: 1.04 0.00 0.20 0.04 0.44
1.8: 1.05 0.00 0.21 0.04 0.44
2.0: 0.98 0.00 0.21 0.03 0.41

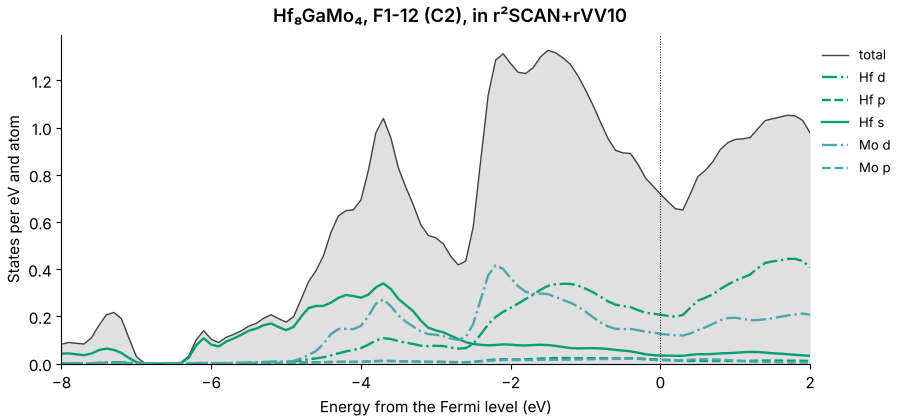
Density of states of F1-12, smeared by 0.1 eV. It is a metal. No bands along a path were calculated for this cell of 52 atoms.

F1-27, an ordering of polymorph F1, has 52 atoms in the cell that was calculated.
Its relaxation, from the learned potential's structure, with the volume in Å³/atom, the pressure in GPa, the largest force in eV/Å and the energy in meV/atom above the last step's:
19.929 -1.69 1.262 +17.87
19.711 -0.67 0.542 +3.02
19.564 +0.18 0.096 -0.07
19.590 +0.09 0.053 -0.18
19.606 -0.08 0.011 -0.20
19.596 -0.16 0.006 -0.20
19.332 +1.80 0.180 +2.03
19.596 -0.03 0.055 +0.06
19.593 +0.01 0.034 0.00
Relaxed:
P1; a 8.406, b 11.799, c 11.808, α 89.2, β 69.6, γ 69.3
Hf 0.550 0.575 0.323
Hf 0.444 0.431 0.675
Hf 0.443 0.602 0.848
Hf 0.895 0.395 0.153
Hf 0.204 0.133 0.069
Hf 0.788 0.870 0.920
Hf 0.210 0.326 0.262
Hf 0.802 0.678 0.111
Hf 0.799 0.673 0.737
Hf 0.200 0.327 0.886
Hf 0.414 0.672 0.111
Hf 0.790 0.486 0.927
Hf 0.591 0.318 0.883
Hf 0.209 0.510 0.071
Hf 0.588 0.130 0.071
Hf 0.411 0.865 0.929
Hf 0.456 0.915 0.174
Hf 0.566 0.909 0.657
Hf 0.455 0.098 0.356
Hf 0.095 0.105 0.347
Hf 0.208 0.636 0.571
Hf 0.794 0.364 0.434
Hf 0.203 0.828 0.763
Hf 0.788 0.170 0.621
Hf 0.787 0.176 0.236
Hf 0.210 0.820 0.384
Hf 0.406 0.185 0.621
Hf 0.803 0.986 0.424
Hf 0.599 0.820 0.386
Hf 0.204 0.014 0.580
Hf 0.596 0.638 0.570
Hf 0.412 0.367 0.427
Ga 0.540 0.394 0.143
Ga 0.078 0.608 0.854
Ga 0.530 0.091 0.839
Ga 0.931 0.891 0.642
Mo 0.108 0.434 0.684
Mo 0.892 0.567 0.316
Mo 0.111 0.763 0.009
Mo 0.883 0.237 0.988
Mo 0.774 0.431 0.684
Mo 0.227 0.567 0.316
Mo 0.996 0.249 0.753
Mo 0.997 0.000 0.997
Mo 0.114 0.930 0.181
Mo 0.882 0.067 0.818
Mo 0.112 0.261 0.514
Mo 0.894 0.739 0.489
Mo 0.777 0.930 0.179
Mo 0.225 0.070 0.820
Mo 0.006 0.748 0.247
Mo 0.003 0.501 0.501
Hf has 10 to 13 neighbours at 2.77–3.35 Å (uncounted ones from 3.02); Ga has 11 or 12 neighbours at 2.74–3.22 Å; Mo has 12 neighbours at 2.61–3.12 Å.

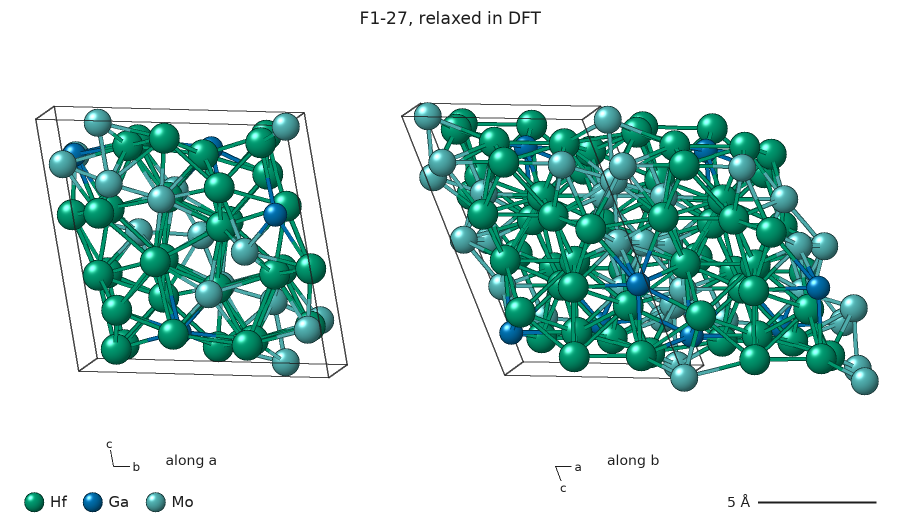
F1-27, relaxed in DFT, seen along a (left) and along b (right), with its conventional cell outlined.

Volume 19.59 Å³/atom. Energy +11.6 meV/atom above DFT's lowest, where the learned potential had +7.2 above its own lowest of these.
On the final k-mesh, 5×3×3, the largest force is 0.073 eV/Å.
It is a metal, with 0.761 states per eV and atom at the Fermi level, whose weight in the atoms' spheres is 51% Hf d, 30% Mo d, 8% Hf s, 4% Hf p and 4% Mo p.
The relaxation and the bands in r²SCAN+rVV10 took 27688 s on 16 CPU cores (AMD EPYC), not counting earlier runs of it.
The density of states per eV and atom, smeared by 0.1 eV, against the energy in eV from the Fermi level. An orbital's share counts only what lies in the atoms' spheres. Energies with no states are left out. Columns: total, Hf s, Hf d, Mo d.
-8.0: 0.10 0.04 0.00 0.00
-7.8: 0.08 0.03 0.00 0.00
-7.6: 0.11 0.04 0.00 0.00
-7.4: 0.14 0.04 0.00 0.00
-7.2: 0.07 0.02 0.00 0.00
-7.0: 0.13 0.04 0.00 0.00
-6.8: 0.05 0.01 0.00 0.00
-6.4: 0.02 0.02 0.00 0.00
-6.2: 0.13 0.11 0.00 0.00
-6.0: 0.09 0.07 0.00 0.00
-5.8: 0.11 0.09 0.00 0.00
-5.6: 0.11 0.10 0.00 0.00
-5.4: 0.16 0.14 0.00 0.00
-5.2: 0.20 0.17 0.01 0.01
-5.0: 0.17 0.14 0.01 0.01
-4.8: 0.27 0.20 0.01 0.02
-4.6: 0.36 0.22 0.02 0.05
-4.4: 0.56 0.27 0.04 0.12
-4.2: 0.66 0.31 0.05 0.15
-4.0: 0.72 0.30 0.07 0.16
-3.8: 0.96 0.32 0.10 0.25
-3.6: 0.98 0.32 0.11 0.25
-3.4: 0.73 0.24 0.09 0.17
-3.2: 0.60 0.18 0.08 0.14
-3.0: 0.55 0.15 0.08 0.13
-2.8: 0.46 0.12 0.07 0.11
-2.6: 0.42 0.08 0.06 0.11
-2.4: 0.77 0.07 0.11 0.25
-2.2: 1.24 0.07 0.19 0.41
-2.0: 1.32 0.08 0.25 0.38
-1.8: 1.33 0.08 0.29 0.33
-1.6: 1.33 0.08 0.32 0.30
-1.4: 1.27 0.07 0.32 0.27
-1.2: 1.24 0.07 0.33 0.25
-1.0: 1.15 0.07 0.31 0.22
-0.8: 1.03 0.07 0.28 0.18
-0.6: 0.91 0.06 0.24 0.15
-0.4: 0.84 0.05 0.23 0.14
-0.2: 0.81 0.04 0.23 0.13
0.0: 0.78 0.04 0.23 0.13
0.2: 0.65 0.03 0.20 0.12
0.4: 0.73 0.04 0.24 0.13
0.6: 0.83 0.04 0.28 0.16
0.8: 0.89 0.04 0.31 0.18
1.0: 0.93 0.04 0.34 0.19
1.2: 0.99 0.05 0.39 0.19
1.4: 1.04 0.04 0.43 0.19
1.6: 1.04 0.04 0.44 0.20
1.8: 1.05 0.03 0.45 0.21
2.0: 0.95 0.03 0.40 0.20

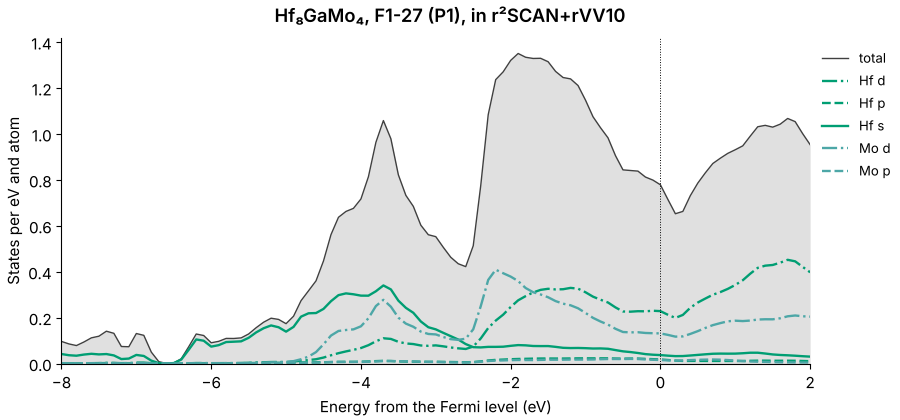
Density of states of F1-27, smeared by 0.1 eV. It is a metal. No bands along a path were calculated for this cell of 52 atoms.

F1-5, an ordering of polymorph F1, has 52 atoms in the cell that was calculated.
Its relaxation, from the learned potential's structure, with the volume in Å³/atom, the pressure in GPa, the largest force in eV/Å and the energy in meV/atom above the last step's:
19.824 -1.86 0.236 +2.01
19.570 +0.10 0.046 +0.04
19.581 +0.08 0.012 0.00
19.592 -0.02 0.012 0.00
Relaxed:
C2; a 18.566, b 14.480, c 8.510, α 90.0, β 117.1, γ 90.0
Hf 4c 0.251 0.324 0.747
Hf 2b 0.000 0.441 0.500
Hf 4c 0.745 0.650 0.915
Hf 4c 0.658 0.476 0.962
Hf 4c 0.094 0.767 0.289
Hf 4c 0.158 0.170 0.162
Hf 4c 0.907 0.768 0.105
Hf 4c 0.095 0.583 0.096
Hf 4c 0.843 0.482 0.147
Hf 4c 0.842 0.479 0.538
Hf 4c 0.849 0.663 0.349
Hf 4c 0.655 0.477 0.349
Hf 2a 0.000 0.919 0.000
Hf 4c 0.995 0.101 0.176
Hf 4c 0.091 0.278 0.784
Hf 4c 0.905 0.274 0.597
Hf 4c 0.594 0.582 0.586
Ga 4c 0.751 0.645 0.560
Ga 4c 0.999 0.605 0.698
Mo 4c 0.001 0.435 0.167
Mo 4c 0.250 0.317 0.083
Mo 2b 0.000 0.757 0.500
Mo 4c 0.749 0.488 0.746
Mo 4c 0.251 0.317 0.419
Mo 4c 0.874 0.378 0.873
Mo 4c 0.124 0.871 0.622
Mo 4c 0.000 0.930 0.668
Mo 2a 0.000 0.263 0.000
Hf has 11 to 13 neighbours at 2.77–3.34 Å (uncounted ones from 3.04); Ga has 11 or 12 neighbours at 2.71–3.20 Å; Mo has 12 neighbours at 2.61–3.11 Å.

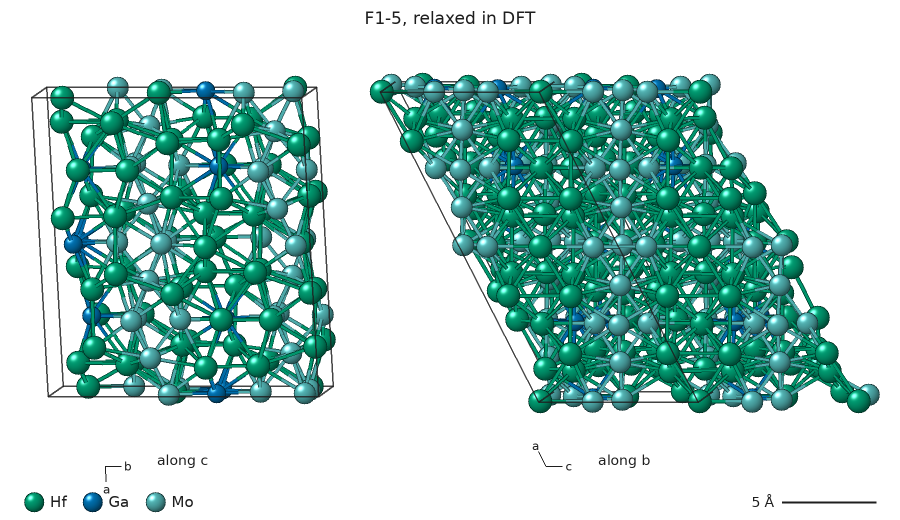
F1-5, relaxed in DFT, seen along c (left) and along b (right), with its conventional cell outlined.

Volume 19.59 Å³/atom. Energy +7.9 meV/atom above DFT's lowest, where the learned potential had +3.3 above its own lowest of these.
On the final k-mesh, 5×3×3, the largest force is 0.059 eV/Å.
It is a metal, with 0.751 states per eV and atom at the Fermi level, whose weight in the atoms' spheres is 52% Hf d, 29% Mo d, 8% Hf s, 4% Hf p and 4% Mo p.
The relaxation and the bands in r²SCAN+rVV10 took 17602 s on 16 CPU cores (Intel(R) Xeon(R) Processor), not counting earlier runs of it.
The density of states per eV and atom, smeared by 0.1 eV, against the energy in eV from the Fermi level. An orbital's share counts only what lies in the atoms' spheres. Energies with no states are left out. Columns: total, Mo d, Hf s, Hf d.
-8.0: 0.07 0.00 0.03 0.00
-7.8: 0.07 0.00 0.03 0.00
-7.6: 0.13 0.00 0.05 0.00
-7.4: 0.14 0.00 0.04 0.00
-7.2: 0.09 0.00 0.02 0.00
-7.0: 0.10 0.00 0.03 0.00
-6.8: 0.07 0.00 0.01 0.00
-6.6: 0.01 0.00 0.00 0.00
-6.4: 0.05 0.00 0.04 0.00
-6.2: 0.11 0.00 0.09 0.00
-6.0: 0.09 0.00 0.08 0.00
-5.8: 0.12 0.00 0.10 0.00
-5.6: 0.10 0.00 0.09 0.00
-5.4: 0.13 0.00 0.12 0.00
-5.2: 0.16 0.00 0.14 0.01
-5.0: 0.24 0.01 0.19 0.01
-4.8: 0.27 0.02 0.20 0.01
-4.6: 0.37 0.06 0.22 0.02
-4.4: 0.54 0.11 0.26 0.03
-4.2: 0.67 0.15 0.31 0.05
-4.0: 0.71 0.16 0.29 0.07
-3.8: 0.98 0.25 0.32 0.10
-3.6: 0.97 0.25 0.32 0.11
-3.4: 0.74 0.18 0.24 0.09
-3.2: 0.62 0.14 0.19 0.08
-3.0: 0.54 0.12 0.15 0.08
-2.8: 0.45 0.11 0.12 0.07
-2.6: 0.42 0.11 0.09 0.06
-2.4: 0.79 0.26 0.07 0.11
-2.2: 1.25 0.41 0.07 0.19
-2.0: 1.27 0.36 0.08 0.24
-1.8: 1.38 0.33 0.08 0.31
-1.6: 1.33 0.30 0.08 0.32
-1.4: 1.24 0.27 0.07 0.31
-1.2: 1.24 0.26 0.07 0.33
-1.0: 1.14 0.22 0.07 0.31
-0.8: 1.01 0.18 0.07 0.28
-0.6: 0.94 0.16 0.06 0.25
-0.4: 0.83 0.13 0.05 0.23
-0.2: 0.80 0.13 0.04 0.23
0.0: 0.75 0.13 0.04 0.23
0.2: 0.67 0.12 0.03 0.21
0.4: 0.73 0.13 0.04 0.24
0.6: 0.81 0.15 0.04 0.27
0.8: 0.92 0.18 0.04 0.32
1.0: 0.93 0.18 0.04 0.34
1.2: 1.00 0.19 0.05 0.40
1.4: 1.08 0.20 0.04 0.45
1.6: 1.03 0.20 0.04 0.43
1.8: 1.03 0.21 0.04 0.43
2.0: 0.92 0.20 0.03 0.38

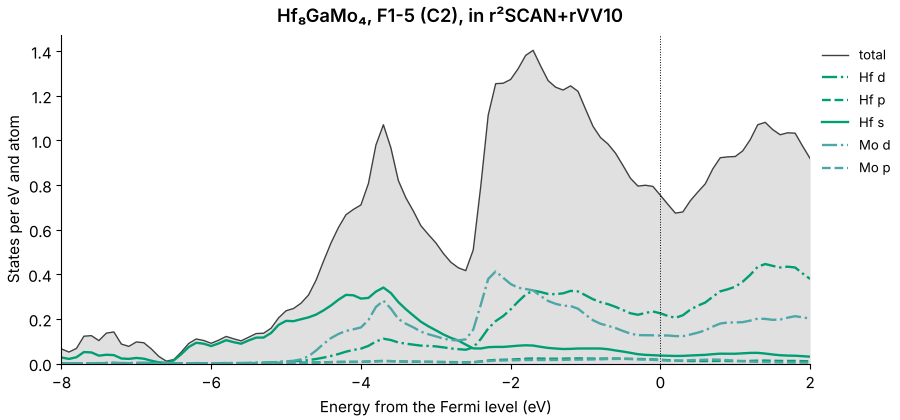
Density of states of F1-5, smeared by 0.1 eV. It is a metal. No bands along a path were calculated for this cell of 52 atoms.

F1-SQS, a special quasirandom structure of polymorph F1, has 52 atoms in the cell that was calculated.
Relaxed:
P1; a 8.499, b 11.740, c 11.787, α 88.3, β 69.0, γ 69.8
Hf 0.553 0.318 0.570
Hf 0.457 0.673 0.412
Hf 0.095 0.848 0.604
Hf 0.451 0.863 0.580
Hf 0.534 0.130 0.403
Hf 0.591 0.068 0.135
Hf 0.409 0.929 0.868
Hf 0.194 0.260 0.328
Hf 0.407 0.115 0.682
Hf 0.790 0.736 0.670
Hf 0.804 0.111 0.670
Hf 0.799 0.925 0.485
Hf 0.215 0.908 0.339
Hf 0.200 0.076 0.135
Hf 0.795 0.929 0.867
Hf 0.543 0.826 0.090
Hf 0.455 0.173 0.920
Hf 0.912 0.649 0.898
Hf 0.092 0.360 0.096
Hf 0.452 0.352 0.103
Hf 0.548 0.648 0.906
Hf 0.590 0.572 0.630
Hf 0.408 0.428 0.363
Hf 0.212 0.765 0.826
Hf 0.794 0.233 0.182
Hf 0.594 0.382 0.815
Hf 0.792 0.615 0.179
Hf 0.786 0.426 0.991
Hf 0.204 0.386 0.818
Hf 0.212 0.580 0.013
Hf 0.207 0.569 0.630
Hf 0.800 0.424 0.366
Ga 0.906 0.146 0.395
Ga 0.628 0.866 0.309
Ga 0.188 0.090 0.535
Ga 0.388 0.627 0.186
Mo 0.782 0.677 0.428
Mo 0.223 0.316 0.567
Mo 0.109 0.013 0.768
Mo 0.889 0.986 0.241
Mo 0.116 0.684 0.428
Mo 0.889 0.315 0.567
Mo 0.007 0.753 0.251
Mo 0.998 0.001 0.005
Mo 0.772 0.182 0.935
Mo 0.224 0.825 0.074
Mo 0.114 0.514 0.262
Mo 0.887 0.487 0.738
Mo 0.107 0.184 0.934
Mo 0.891 0.817 0.071
Mo 0.997 0.249 0.752
Mo 0.000 0.497 0.500
Hf has 11 to 13 neighbours at 2.79–3.36 Å (uncounted ones from 3.06); Ga has 11 to 13 neighbours at 2.73–3.40 Å (uncounted ones from 3.25, among them Ga); Mo has 9 to 12 neighbours at 2.58–3.27 Å (uncounted ones from 2.81).
Volume 19.71 Å³/atom. Energy +55.9 meV/atom above DFT's lowest, where the learned potential had +44.4 above its own lowest of these.
On the final k-mesh, 5×3×3, the largest force is 0.059 eV/Å.
It is a metal, with 0.798 states per eV and atom at the Fermi level, whose weight in the atoms' spheres is 51% Hf d, 30% Mo d, 8% Hf s, 4% Hf p and 4% Mo p.
The relaxation and the bands in r²SCAN+rVV10 took 33505 s on 16 CPU cores (Intel(R) Xeon(R) Processor).

F2-1, one ordering of polymorph F2, has 26 atoms in the cell that was calculated.
Its relaxation, from the learned potential's structure, with the volume in Å³/atom, the pressure in GPa, the largest force in eV/Å and the energy in meV/atom above the last step's:
19.261 -1.89 0.301 +2.38
19.021 +0.07 0.091 +0.07
19.018 +0.07 0.015 0.00
19.018 +0.02 0.124 +0.54
19.018 +0.09 0.018 0.00
19.032 -0.03 0.011 0.00
The relaxation didn't finish. Its last structure:
C2/m; a 17.079, b 3.331, c 17.399, α 90.0, β 90.1, γ 90.0
Hf 4i 0.775 0.000 0.067
Hf 4i 0.594 0.000 0.020
Hf 4i 0.764 0.500 0.763
Hf 4i 0.867 0.000 0.658
Hf 4i 0.676 0.000 0.637
Hf 4i 0.945 0.500 0.787
Hf 4i 0.628 0.000 0.816
Hf 4i 0.908 0.000 0.485
Ga 4i 0.520 0.500 0.901
Mo 4i 0.989 0.500 0.602
Mo 4i 0.839 0.000 0.869
Mo 4i 0.555 0.500 0.702
Mo 4i 0.783 0.500 0.548
Hf has 12 to 14 neighbours at 2.79–3.59 Å (uncounted ones from 3.55); Ga has 9 neighbours at 2.89–3.13 Å; Mo has 8 or 10 neighbours at 2.61–3.31 Å (uncounted ones from 3.13, among them Ga).

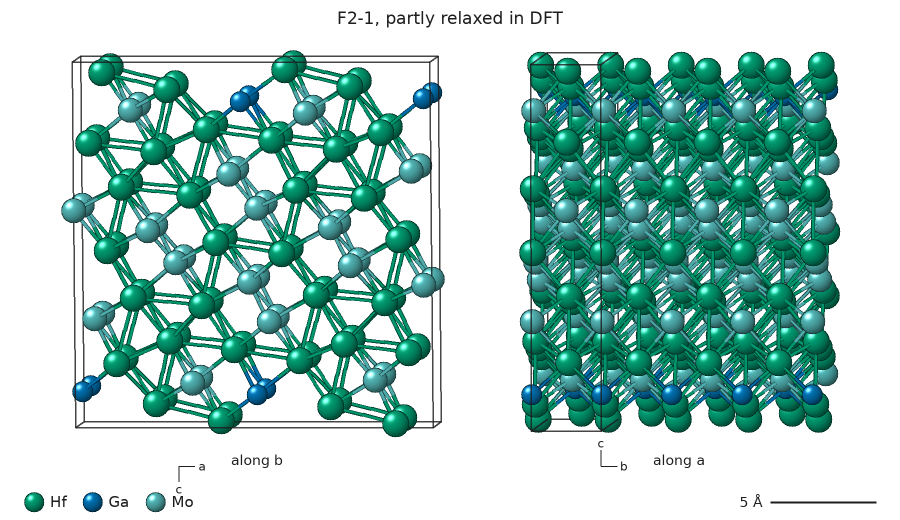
F2-1, partly relaxed in DFT, seen along b (left) and along a (right), with its conventional cell outlined.

Volume 19.03 Å³/atom. Energy +7.5 meV/atom above DFT's lowest, where the learned potential had +13.0 above its own lowest of these.
On the final k-mesh, 10×4×2, the largest force is 0.118 eV/Å.
It is a metal, with 0.895 states per eV and atom at the Fermi level, whose weight in the atoms' spheres is 52% Hf d, 32% Mo d, 6% Hf s and 4% Hf p.
The relaxation and the bands in r²SCAN+rVV10 took 24658 s on 16 CPU cores (AMD EPYC), not counting earlier runs of it.
The bands nearest the Fermi level, in eV from it:
Γ: -0.55 -0.52 -0.44 -0.38 -0.30 -0.28 -0.22 -0.01 0.06 0.18 0.20 0.26 0.30 0.56 0.64 0.69
C: -1.07 -0.93 -0.91 -0.85 -0.77 -0.74 -0.73 -0.59 -0.49 -0.44 -0.37 -0.33 -0.16 -0.09 0.01 0.06
C_2: -1.07 -0.93 -0.91 -0.85 -0.77 -0.74 -0.73 -0.59 -0.49 -0.44 -0.37 -0.33 -0.16 -0.09 0.01 0.06
Y_2: -0.65 -0.56 -0.51 -0.51 -0.40 -0.39 -0.37 -0.16 -0.15 -0.12 -0.10 0.34 0.40 0.46 0.64 0.78
M_2: -0.69 -0.64 -0.61 -0.54 -0.54 -0.39 -0.20 -0.20 -0.20 -0.16 0.07 0.34 0.44 0.45 0.62 0.68
D: -1.01 -1.01 -0.96 -0.82 -0.81 -0.71 -0.65 -0.64 -0.55 -0.49 -0.30 -0.23 -0.23 -0.15 -0.06 0.06
D_2: -1.01 -1.01 -0.96 -0.82 -0.81 -0.71 -0.65 -0.64 -0.55 -0.49 -0.30 -0.23 -0.23 -0.15 -0.06 0.06
A: -0.58 -0.54 -0.46 -0.41 -0.36 -0.21 -0.09 -0.07 0.07 0.16 0.27 0.29 0.47 0.52 0.61 0.65
L_2: -1.02 -0.96 -0.87 -0.81 -0.80 -0.68 -0.64 -0.61 -0.57 -0.47 -0.43 -0.36 -0.27 -0.05 0.01 0.05
V_2: -1.05 -0.89 -0.87 -0.79 -0.77 -0.72 -0.65 -0.61 -0.55 -0.48 -0.43 -0.23 -0.21 -0.17 0.01 0.03
0.5 of the way from Γ to C: -1.10 -1.06 -1.04 -0.96 -0.90 -0.87 -0.86 -0.84 -0.72 -0.61 -0.57 -0.56 -0.42 -0.32 -0.28 -0.17
0.5 of the way from C_2 to Y_2: -1.02 -0.99 -0.95 -0.93 -0.81 -0.77 -0.73 -0.65 -0.62 -0.57 -0.53 -0.51 -0.43 -0.37 -0.34 -0.27
0.5 of the way from Y_2 to Γ: -0.65 -0.61 -0.55 -0.52 -0.34 -0.27 -0.23 -0.10 -0.07 -0.04 0.19 0.28 0.39 0.57 0.69 0.73
0.5 of the way from Γ to M_2: -0.64 -0.57 -0.55 -0.45 -0.31 -0.29 -0.24 -0.11 -0.01 0.00 0.15 0.33 0.37 0.47 0.61 0.71
0.5 of the way from M_2 to D: -1.05 -0.92 -0.90 -0.90 -0.81 -0.76 -0.71 -0.69 -0.66 -0.66 -0.54 -0.49 -0.47 -0.43 -0.39 -0.32
0.5 of the way from D_2 to A: -1.08 -1.08 -1.04 -0.95 -0.90 -0.86 -0.83 -0.82 -0.72 -0.63 -0.52 -0.51 -0.47 -0.44 -0.27 -0.26
0.5 of the way from A to Γ: -0.57 -0.54 -0.46 -0.37 -0.32 -0.21 -0.20 -0.06 0.09 0.17 0.23 0.30 0.34 0.54 0.61 0.63
0.5 of the way from L_2 to Γ: -1.08 -1.07 -0.99 -0.92 -0.86 -0.85 -0.82 -0.80 -0.67 -0.64 -0.56 -0.53 -0.41 -0.34 -0.27 -0.18
0.5 of the way from Γ to V_2: -1.12 -1.05 -0.99 -0.93 -0.88 -0.85 -0.83 -0.78 -0.66 -0.59 -0.55 -0.51 -0.43 -0.32 -0.26 -0.22
The density of states per eV and atom, smeared by 0.1 eV, against the energy in eV from the Fermi level. An orbital's share counts only what lies in the atoms' spheres. Energies with no states are left out. Columns: total, Mo d, Hf s, Hf d.
-8.0: 0.03 0.00 0.01 0.00
-7.8: 0.08 0.00 0.03 0.00
-7.6: 0.08 0.00 0.03 0.00
-7.4: 0.07 0.00 0.02 0.00
-7.2: 0.01 0.00 0.00 0.00
-7.0: 0.05 0.00 0.01 0.00
-6.8: 0.14 0.00 0.05 0.01
-6.6: 0.06 0.00 0.05 0.00
-6.4: 0.09 0.00 0.05 0.00
-6.2: 0.13 0.00 0.07 0.01
-6.0: 0.12 0.00 0.10 0.00
-5.8: 0.11 0.00 0.10 0.00
-5.6: 0.09 0.00 0.09 0.00
-5.4: 0.10 0.00 0.10 0.00
-5.2: 0.14 0.00 0.14 0.00
-5.0: 0.20 0.00 0.19 0.01
-4.8: 0.17 0.00 0.16 0.01
-4.6: 0.20 0.01 0.17 0.01
-4.4: 0.31 0.02 0.25 0.02
-4.2: 0.39 0.04 0.28 0.03
-4.0: 0.54 0.08 0.33 0.05
-3.8: 0.56 0.09 0.29 0.07
-3.6: 0.57 0.09 0.27 0.07
-3.4: 0.77 0.14 0.29 0.11
-3.2: 0.88 0.17 0.26 0.14
-3.0: 0.97 0.20 0.22 0.16
-2.8: 0.98 0.20 0.18 0.17
-2.6: 0.97 0.21 0.16 0.18
-2.4: 0.85 0.18 0.12 0.17
-2.2: 0.67 0.15 0.08 0.13
-2.0: 0.74 0.22 0.06 0.13
-1.8: 1.11 0.40 0.05 0.19
-1.6: 1.31 0.45 0.05 0.24
-1.4: 1.42 0.42 0.05 0.32
-1.2: 1.27 0.34 0.05 0.30
-1.0: 1.28 0.31 0.05 0.32
-0.8: 1.28 0.30 0.05 0.32
-0.6: 1.24 0.31 0.04 0.30
-0.4: 1.04 0.23 0.04 0.27
-0.2: 1.00 0.20 0.04 0.28
0.0: 0.91 0.16 0.03 0.27
0.2: 0.75 0.13 0.03 0.23
0.4: 0.60 0.10 0.02 0.19
0.6: 0.59 0.08 0.02 0.21
0.8: 0.62 0.08 0.03 0.22
1.0: 0.58 0.07 0.03 0.23
1.2: 0.58 0.08 0.03 0.24
1.4: 0.73 0.10 0.04 0.31
1.6: 0.70 0.10 0.04 0.31
1.8: 0.75 0.13 0.04 0.32
2.0: 0.83 0.18 0.04 0.34
2.2: 0.90 0.23 0.04 0.34
2.4: 0.99 0.28 0.05 0.36

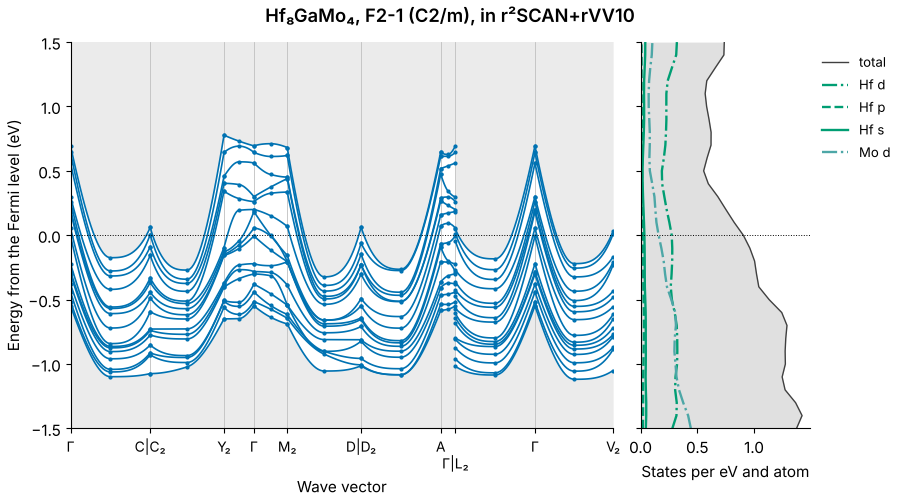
Bands and density of states of F2-1, in its cell of 26 atoms. It is a metal. Dots are calculated levels and lines join them in order of energy; only 16 bands round the Fermi level were kept, and any others lie in the grey areas.

F2-183, an ordering of polymorph F2, has 52 atoms in the cell that was calculated.
Its relaxation, from the learned potential's structure, with the volume in Å³/atom, the pressure in GPa, the largest force in eV/Å and the energy in meV/atom above the last step's:
19.302 -4.32 2.409 +145.50
19.302 -4.32 2.409 +145.50
19.302 -4.25 2.412 +145.50
19.280 -3.95 2.297 +111.17
19.251 -3.50 2.120 +87.49
19.204 -3.05 1.878 +61.93
19.141 -2.15 1.652 +37.71
19.080 -1.42 1.218 +22.54
19.028 -0.55 0.745 +9.11
18.988 -0.08 0.506 +3.79
18.982 +0.44 0.582 +4.77
18.988 -0.07 0.509 +3.78
19.022 +0.11 0.338 +0.61
19.019 -0.02 0.133 +0.08
19.019 +0.05 0.037 0.00
The relaxation didn't finish. Its last structure:
P1; a 6.670, b 8.840, c 17.084, α 90.5, β 90.0, γ 100.9
Hf 0.340 0.371 0.967
Hf 0.017 0.074 0.688
Hf 0.113 0.441 0.659
Hf 0.255 0.010 0.997
Hf 0.140 0.542 0.843
Hf 0.234 0.916 0.816
Hf 0.407 0.631 0.541
Hf 0.286 0.170 0.373
Hf 0.092 0.369 0.475
Hf 0.269 0.099 0.188
Hf 0.350 0.462 0.151
Hf 0.500 0.003 0.505
Hf 0.442 0.835 0.121
Hf 0.382 0.543 0.344
Hf 0.478 0.909 0.307
Hf 0.659 0.634 0.026
Hf 0.846 0.371 0.967
Hf 0.520 0.075 0.689
Hf 0.607 0.441 0.659
Hf 0.752 0.005 0.997
Hf 0.925 0.706 0.717
Hf 0.631 0.543 0.844
Hf 0.724 0.916 0.817
Hf 0.907 0.629 0.541
Hf 0.800 0.170 0.373
Hf 0.592 0.367 0.477
Hf 0.779 0.096 0.186
Hf 0.880 0.462 0.151
Hf 0.002 0.003 0.505
Hf 0.976 0.835 0.120
Hf 0.890 0.542 0.344
Hf 0.974 0.906 0.307
Ga 0.193 0.771 0.424
Ga 0.671 0.686 0.224
Ga 0.581 0.320 0.263
Ga 0.694 0.772 0.428
Mo 0.305 0.223 0.579
Mo 0.219 0.840 0.619
Mo 0.157 0.628 0.028
Mo 0.041 0.164 0.874
Mo 0.322 0.291 0.781
Mo 0.431 0.764 0.928
Mo 0.427 0.705 0.719
Mo 0.057 0.228 0.075
Mo 0.174 0.691 0.234
Mo 0.080 0.321 0.269
Mo 0.806 0.223 0.579
Mo 0.702 0.840 0.618
Mo 0.542 0.165 0.875
Mo 0.823 0.291 0.781
Mo 0.951 0.762 0.927
Mo 0.560 0.238 0.079
Hf has 10 to 14 neighbours at 2.67–3.54 Å (uncounted ones from 3.32); Ga has 8 neighbours at 2.82–2.98 Å; Mo has 8 to 12 neighbours at 2.56–3.35 Å (uncounted ones from 3.20, among them Ga).

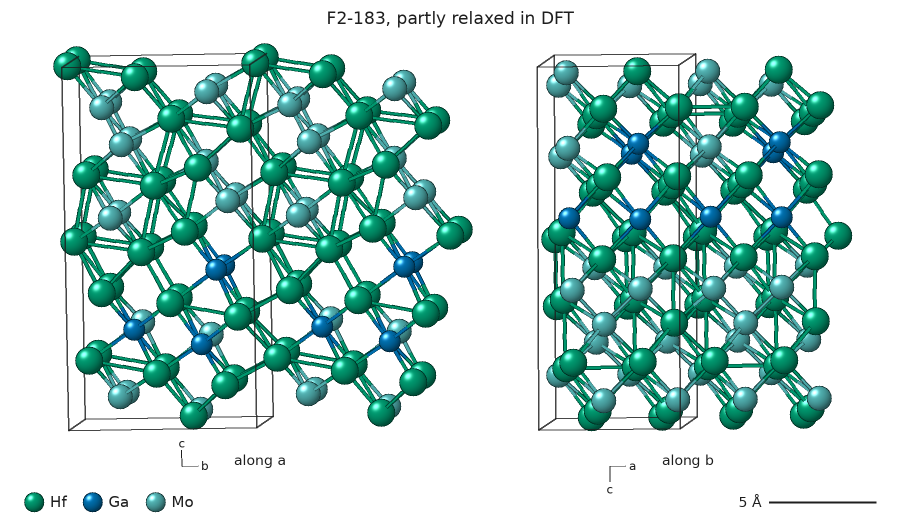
F2-183, partly relaxed in DFT, seen along a (left) and along b (right), with its conventional cell outlined.

Volume 19.02 Å³/atom. Energy +24.9 meV/atom above DFT's lowest, where the learned potential had +27.2 above its own lowest of these.
On the final k-mesh, 5×4×2, the largest force is 0.136 eV/Å.
It is a metal, with 0.926 states per eV and atom at the Fermi level, whose weight in the atoms' spheres is 51% Hf d, 33% Mo d, 6% Hf s and 4% Hf p.
The relaxation and the bands in r²SCAN+rVV10 took 14757 s on 60 CPU cores (AMD EPYC), not counting earlier runs of it.
The density of states per eV and atom, smeared by 0.1 eV, against the energy in eV from the Fermi level. An orbital's share counts only what lies in the atoms' spheres. Energies with no states are left out. Columns: total, Mo d, Hf s, Hf d.
-8.0: 0.04 0.00 0.02 0.00
-7.8: 0.10 0.00 0.03 0.00
-7.6: 0.05 0.00 0.02 0.00
-7.4: 0.05 0.00 0.02 0.00
-7.2: 0.10 0.00 0.04 0.00
-7.0: 0.07 0.00 0.02 0.00
-6.8: 0.07 0.00 0.03 0.00
-6.6: 0.09 0.00 0.05 0.00
-6.4: 0.05 0.00 0.03 0.00
-6.2: 0.07 0.00 0.05 0.00
-6.0: 0.09 0.00 0.07 0.00
-5.8: 0.11 0.00 0.10 0.00
-5.6: 0.10 0.00 0.09 0.00
-5.4: 0.12 0.00 0.12 0.00
-5.2: 0.17 0.00 0.16 0.01
-5.0: 0.17 0.00 0.16 0.01
-4.8: 0.19 0.01 0.17 0.01
-4.6: 0.24 0.01 0.21 0.01
-4.4: 0.28 0.01 0.23 0.02
-4.2: 0.35 0.03 0.26 0.03
-4.0: 0.50 0.07 0.32 0.05
-3.8: 0.57 0.08 0.31 0.07
-3.6: 0.58 0.09 0.28 0.08
-3.4: 0.75 0.13 0.29 0.11
-3.2: 0.81 0.15 0.25 0.13
-3.0: 0.95 0.19 0.21 0.16
-2.8: 0.99 0.21 0.19 0.17
-2.6: 0.96 0.20 0.16 0.17
-2.4: 0.84 0.18 0.12 0.16
-2.2: 0.73 0.16 0.09 0.15
-2.0: 0.74 0.20 0.06 0.15
-1.8: 1.07 0.36 0.05 0.20
-1.6: 1.25 0.40 0.05 0.24
-1.4: 1.30 0.39 0.05 0.28
-1.2: 1.38 0.40 0.04 0.31
-1.0: 1.32 0.37 0.04 0.31
-0.8: 1.25 0.32 0.04 0.30
-0.6: 1.28 0.32 0.05 0.32
-0.4: 1.18 0.28 0.04 0.30
-0.2: 1.04 0.22 0.04 0.29
0.0: 0.93 0.17 0.03 0.27
0.2: 0.80 0.13 0.03 0.25
0.4: 0.71 0.11 0.03 0.23
0.6: 0.64 0.10 0.02 0.22
0.8: 0.57 0.08 0.02 0.20
1.0: 0.49 0.06 0.02 0.19
1.2: 0.56 0.06 0.03 0.24
1.4: 0.59 0.07 0.03 0.26
1.6: 0.64 0.09 0.04 0.29
1.8: 0.70 0.11 0.04 0.31
2.0: 0.77 0.14 0.04 0.33
2.2: 0.86 0.18 0.05 0.35
2.4: 0.98 0.25 0.05 0.37
2.6: 1.05 0.31 0.05 0.37

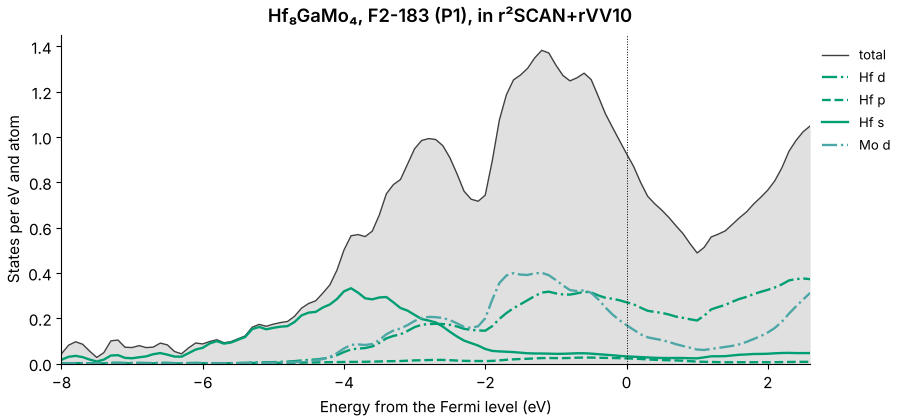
Density of states of F2-183, smeared by 0.1 eV. It is a metal. No bands along a path were calculated for this cell of 52 atoms.
